# The melt: density, structure, diffusion, conductivity and viscosity: KGdAl8O14, polymorph F1

The nominal charges in KGdAl8O14 are K +1, Gd +3, Al +3 and O -2.

Classical molecular dynamics of the melt in a learned interatomic potential, with diffusion from mean squared displacements and viscosity from the Green–Kubo relation. A melt has no memory of a polymorph, so this holds for the composition. The box holds 288 atoms for 82 ps, so the melt cannot part into two liquids or lose a gas as a real one might, and diffusion in so small a box is somewhat too slow. The nuclei are classical, and the potential has no explicit electrons.

A box of 288 atoms was melted at 3360 K and drawn out into a cube. Copies were run at 1.05, 1.2 and 1.35 times 2430 K, a working value that was set from the runs on polymorph F1 and is not a melting point. Each settled for 12 ps and was measured for 20 ps at zero pressure, and then ran for 50 ps at its mean volume with a weak thermostat. The time step was 2 fs.

A run is left out if it swelled to over 2.5 times the volume of the crystal at rest, as when something boils off, or if its volume drifted steadily by over 6% from the first three tenths of the measured stretch to the last three. So is any run hotter than one that swelled.

| T (K) | Volume over the crystal's | Drift (%) | Kept |
| --- | --- | --- | --- |
| 2550 | 1.26 ± 0.01 | -1.2 | yes |
| 2920 | 1.31 ± 0.03 | -3.6 | yes |
| 3280 | 1.33 ± 0.03 | -3.6 | yes |

At 2920 and 3280 K the volume still changed by over 3%, so the values there are rough.

## Density and heat capacity

The enthalpy is measured from the crystal at rest, whose volume is 10.93 Å³ per atom. Errors are from five blocks, and are doubled, since a melt's blocks are correlated. The density is 1.66054 × 26.508/V, where 26.508 is the mean atomic mass.

| T set (K) | T found (K) | Enthalpy (meV/atom) | V (Å³/atom) | Density (g/cm³) |
| --- | --- | --- | --- | --- |
| 2550 | 2549 | 879.3 ± 7.8 | 13.76 ± 0.11 | 3.198 ± 0.026 |
| 2920 | 2871 | 1002.0 ± 16.7 | 14.33 ± 0.30 | 3.071 ± 0.064 |
| 3280 | 3222 | 1132.8 ± 24.8 | 14.54 ± 0.27 | 3.026 ± 0.057 |

A melt that is still settling, or boiling, shows a drift. These are successive tenths of each measured stretch, as the enthalpy and V.

| Tenth | 2550 K | 2920 K | 3280 K |
| --- | --- | --- | --- |
| 1 | 886.2, 13.66 | 1023.9, 14.19 | 1155.2, 14.41 |
| 2 | 902.2, 13.88 | 1002.6, 14.63 | 1151.1, 14.70 |
| 3 | 871.7, 14.06 | 1010.1, 14.50 | 1160.3, 15.01 |
| 4 | 877.5, 13.89 | 1036.4, 14.68 | 1144.1, 14.78 |
| 5 | 880.1, 13.67 | 1014.2, 14.64 | 1145.1, 14.82 |
| 6 | 880.8, 13.62 | 984.0, 14.59 | 1150.1, 14.50 |
| 7 | 893.9, 13.75 | 971.4, 14.33 | 1140.0, 14.72 |
| 8 | 852.3, 13.67 | 975.8, 14.19 | 1104.1, 14.41 |
| 9 | 853.3, 13.59 | 993.4, 13.72 | 1101.1, 14.04 |
| 10 | 895.5, 13.84 | 1008.4, 13.86 | 1076.5, 14.06 |

A straight line's slope is Σ (T − T̄) y / Σ (T − T̄)², with the temperatures found, and its error is from the points' errors or their scatter, whichever is larger. With y = ln V the expansion is 18.43/226605 = 81 ± 31 × 10⁻⁶/K, and with y the enthalpy the heat capacity is 85314/226605 = 0.3765 meV/K per atom, or 4.37 ± 0.45 k.

## Structure

g(r) is the density of one element's atoms at a distance r from another's, over their mean density. It was gathered in steps of 0.05 Å, and is printed in steps of 0.1 Å from the first that isn't empty.

At 2550 K:

| r (Å) | O–O | O–Al | O–K | O–Gd | Al–Al | Al–K | Al–Gd | K–K | K–Gd | Gd–Gd |
| --- | --- | --- | --- | --- | --- | --- | --- | --- | --- | --- |
| 1.45 | 0 | 0.02 | 0 | 0 | 0 | 0 | 0 | 0 | 0 | 0 |
| 1.55 | 0 | 0.87 | 0 | 0 | 0 | 0 | 0 | 0 | 0 | 0 |
| 1.65 | 0 | 4.35 | 0 | 0 | 0 | 0 | 0 | 0 | 0 | 0 |
| 1.75 | 0 | 6.86 | 0 | 0 | 0 | 0 | 0 | 0 | 0 | 0 |
| 1.85 | 0 | 5.49 | 0 | 0.07 | 0 | 0 | 0 | 0 | 0 | 0 |
| 1.95 | 0 | 3.07 | 0 | 0.49 | 0 | 0 | 0 | 0 | 0 | 0 |
| 2.05 | 0.01 | 1.47 | 0.02 | 1.48 | 0 | 0 | 0 | 0 | 0 | 0 |
| 2.15 | 0.05 | 0.75 | 0.11 | 2.74 | 0 | 0 | 0 | 0 | 0 | 0 |
| 2.25 | 0.19 | 0.41 | 0.31 | 3.32 | 0.01 | 0 | 0 | 0 | 0 | 0 |
| 2.35 | 0.50 | 0.28 | 0.64 | 2.90 | 0.11 | 0 | 0 | 0 | 0 | 0 |
| 2.45 | 0.98 | 0.22 | 0.93 | 2.71 | 0.29 | 0.01 | 0 | 0.06 | 0 | 0 |
| 2.55 | 1.52 | 0.19 | 1.17 | 1.92 | 0.58 | 0 | 0.01 | 0.27 | 0 | 0 |
| 2.65 | 1.94 | 0.20 | 1.22 | 1.46 | 0.95 | 0.07 | 0.10 | 0.20 | 0 | 0 |
| 2.75 | 2.24 | 0.21 | 1.44 | 1.07 | 1.43 | 0.13 | 0.24 | 0.46 | 0.05 | 0 |
| 2.85 | 2.31 | 0.26 | 1.40 | 0.93 | 1.69 | 0.30 | 0.56 | 0.65 | 0.02 | 0 |
| 2.95 | 2.28 | 0.32 | 1.29 | 0.75 | 2.05 | 0.46 | 1.01 | 1.09 | 0.14 | 0 |
| 3.05 | 1.99 | 0.41 | 1.28 | 0.59 | 2.28 | 0.77 | 1.62 | 1.09 | 0.23 | 0.11 |
| 3.15 | 1.66 | 0.50 | 1.19 | 0.57 | 2.35 | 1.00 | 2.16 | 1.59 | 0.23 | 0.03 |
| 3.25 | 1.30 | 0.62 | 1.08 | 0.57 | 2.28 | 1.32 | 2.26 | 1.56 | 0.18 | 0.20 |
| 3.35 | 1.04 | 0.72 | 0.99 | 0.53 | 1.91 | 1.59 | 2.45 | 1.43 | 0.31 | 0.72 |
| 3.45 | 0.84 | 0.86 | 0.96 | 0.58 | 1.48 | 1.71 | 2.36 | 1.71 | 0.50 | 1.38 |
| 3.55 | 0.70 | 0.93 | 0.94 | 0.61 | 1.12 | 1.72 | 2.33 | 1.34 | 0.61 | 1.33 |
| 3.65 | 0.64 | 1.05 | 0.90 | 0.65 | 0.76 | 1.75 | 2.12 | 1.63 | 0.78 | 1.45 |
| 3.75 | 0.61 | 1.15 | 0.86 | 0.71 | 0.58 | 1.78 | 1.90 | 1.40 | 0.85 | 1.57 |
| 3.85 | 0.59 | 1.24 | 0.93 | 0.82 | 0.53 | 1.68 | 1.63 | 1.49 | 0.91 | 1.77 |
| 3.95 | 0.59 | 1.33 | 0.91 | 0.94 | 0.50 | 1.59 | 1.45 | 1.40 | 1.09 | 1.57 |
| 4.05 | 0.62 | 1.40 | 0.90 | 1.01 | 0.49 | 1.57 | 1.04 | 1.05 | 1.09 | 1.16 |
| 4.15 | 0.64 | 1.47 | 0.88 | 1.09 | 0.53 | 1.36 | 0.89 | 1.38 | 1.20 | 1.36 |
| 4.25 | 0.67 | 1.48 | 0.95 | 1.19 | 0.58 | 1.29 | 0.81 | 0.85 | 1.28 | 1.36 |
| 4.35 | 0.72 | 1.45 | 0.91 | 1.23 | 0.61 | 1.18 | 0.68 | 1.08 | 1.13 | 1.33 |
| 4.45 | 0.78 | 1.37 | 0.98 | 1.31 | 0.68 | 1.11 | 0.67 | 0.85 | 0.91 | 0.87 |
| 4.55 | 0.85 | 1.25 | 1.02 | 1.35 | 0.74 | 1.04 | 0.56 | 0.95 | 1.17 | 1.00 |
| 4.65 | 0.94 | 1.14 | 1.10 | 1.43 | 0.81 | 0.93 | 0.60 | 0.84 | 1.12 | 0.83 |
| 4.75 | 1.01 | 1.02 | 1.09 | 1.41 | 0.85 | 0.90 | 0.60 | 0.89 | 0.82 | 0.60 |
| 4.85 | 1.10 | 0.91 | 1.12 | 1.37 | 0.93 | 0.85 | 0.69 | 0.94 | 0.90 | 0.77 |
| 4.95 | 1.16 | 0.81 | 1.20 | 1.25 | 0.98 | 0.86 | 0.67 | 0.67 | 0.93 | 0.50 |
| 5.05 | 1.21 | 0.74 | 1.17 | 1.18 | 1.05 | 0.79 | 0.70 | 0.81 | 0.81 | 0.70 |
| 5.15 | 1.26 | 0.72 | 1.19 | 1.12 | 1.12 | 0.85 | 0.78 | 0.63 | 0.79 | 0.65 |
| 5.25 | 1.27 | 0.71 | 1.16 | 1.02 | 1.17 | 0.85 | 0.79 | 0.67 | 0.76 | 0.66 |
| 5.35 | 1.26 | 0.73 | 1.14 | 0.92 | 1.17 | 0.83 | 0.88 | 0.67 | 0.77 | 0.65 |
| 5.45 | 1.23 | 0.75 | 1.08 | 0.86 | 1.21 | 0.85 | 0.96 | 0.71 | 0.67 | 0.93 |
| 5.55 | 1.20 | 0.79 | 1.08 | 0.79 | 1.22 | 0.89 | 1.05 | 0.73 | 0.70 | 0.75 |
| 5.65 | 1.15 | 0.84 | 1.04 | 0.77 | 1.21 | 0.91 | 1.12 | 0.67 | 0.87 | 0.91 |
| 5.75 | 1.08 | 0.88 | 1.01 | 0.79 | 1.19 | 1.01 | 1.12 | 0.66 | 0.77 | 1.15 |
| 5.85 | 1.02 | 0.92 | 0.96 | 0.76 | 1.16 | 1.00 | 1.22 | 0.72 | 1.03 | 1.10 |
| 5.95 | 0.97 | 0.96 | 0.94 | 0.76 | 1.12 | 1.02 | 1.19 | 0.74 | 0.98 | 1.29 |

At 2920 K:

| r (Å) | O–O | O–Al | O–K | O–Gd | Al–Al | Al–K | Al–Gd | K–K | K–Gd | Gd–Gd |
| --- | --- | --- | --- | --- | --- | --- | --- | --- | --- | --- |
| 1.45 | 0 | 0.06 | 0 | 0 | 0 | 0 | 0 | 0 | 0 | 0 |
| 1.55 | 0 | 1.09 | 0 | 0 | 0 | 0 | 0 | 0 | 0 | 0 |
| 1.65 | 0 | 4.42 | 0 | 0 | 0 | 0 | 0 | 0 | 0 | 0 |
| 1.75 | 0 | 6.58 | 0 | 0 | 0 | 0 | 0 | 0 | 0 | 0 |
| 1.85 | 0 | 5.31 | 0 | 0.12 | 0 | 0 | 0 | 0 | 0 | 0 |
| 1.95 | 0 | 3.17 | 0.01 | 0.67 | 0 | 0 | 0 | 0 | 0 | 0 |
| 2.05 | 0.01 | 1.62 | 0.05 | 1.75 | 0 | 0 | 0 | 0 | 0 | 0 |
| 2.15 | 0.06 | 0.88 | 0.16 | 2.68 | 0.01 | 0 | 0 | 0 | 0 | 0 |
| 2.25 | 0.22 | 0.50 | 0.45 | 3.15 | 0.03 | 0 | 0 | 0 | 0 | 0 |
| 2.35 | 0.54 | 0.34 | 0.69 | 3.09 | 0.12 | 0 | 0 | 0 | 0 | 0 |
| 2.45 | 0.98 | 0.26 | 1.00 | 2.41 | 0.33 | 0.02 | 0 | 0.06 | 0 | 0 |
| 2.55 | 1.51 | 0.22 | 1.21 | 1.88 | 0.66 | 0.05 | 0.02 | 0.11 | 0 | 0 |
| 2.65 | 1.89 | 0.24 | 1.26 | 1.40 | 1.06 | 0.07 | 0.08 | 0.21 | 0 | 0 |
| 2.75 | 2.13 | 0.26 | 1.28 | 1.14 | 1.40 | 0.18 | 0.27 | 0.48 | 0.02 | 0 |
| 2.85 | 2.24 | 0.29 | 1.29 | 0.95 | 1.71 | 0.33 | 0.61 | 0.85 | 0.04 | 0 |
| 2.95 | 2.18 | 0.34 | 1.21 | 0.77 | 1.89 | 0.55 | 1.04 | 0.92 | 0.02 | 0.13 |
| 3.05 | 1.92 | 0.41 | 1.19 | 0.61 | 2.10 | 0.84 | 1.55 | 0.98 | 0.17 | 0.20 |
| 3.15 | 1.70 | 0.51 | 1.17 | 0.60 | 2.21 | 1.02 | 1.85 | 1.25 | 0.20 | 0.37 |
| 3.25 | 1.37 | 0.59 | 1.07 | 0.57 | 2.18 | 1.28 | 2.24 | 1.00 | 0.40 | 0.66 |
| 3.35 | 1.13 | 0.71 | 0.95 | 0.53 | 1.93 | 1.46 | 2.40 | 0.98 | 0.50 | 0.56 |
| 3.45 | 0.93 | 0.80 | 0.94 | 0.60 | 1.56 | 1.60 | 2.29 | 1.04 | 0.69 | 1.14 |
| 3.55 | 0.79 | 0.91 | 0.90 | 0.67 | 1.17 | 1.65 | 2.14 | 1.28 | 0.77 | 1.82 |
| 3.65 | 0.68 | 1.00 | 0.94 | 0.69 | 0.86 | 1.70 | 2.03 | 1.42 | 0.92 | 2.03 |
| 3.75 | 0.65 | 1.11 | 0.84 | 0.76 | 0.66 | 1.68 | 1.80 | 1.38 | 0.92 | 1.74 |
| 3.85 | 0.63 | 1.23 | 0.89 | 0.85 | 0.59 | 1.65 | 1.68 | 1.36 | 0.95 | 1.58 |
| 3.95 | 0.62 | 1.29 | 0.84 | 0.88 | 0.56 | 1.62 | 1.40 | 1.45 | 0.97 | 1.73 |
| 4.05 | 0.62 | 1.40 | 0.90 | 1.02 | 0.53 | 1.40 | 1.23 | 1.38 | 0.87 | 1.25 |
| 4.15 | 0.64 | 1.43 | 0.91 | 1.07 | 0.56 | 1.34 | 0.99 | 1.12 | 1.15 | 1.59 |
| 4.25 | 0.67 | 1.49 | 0.96 | 1.15 | 0.58 | 1.22 | 0.92 | 1.03 | 0.97 | 1.52 |
| 4.35 | 0.74 | 1.42 | 0.91 | 1.25 | 0.63 | 1.13 | 0.79 | 1.12 | 0.88 | 1.00 |
| 4.45 | 0.80 | 1.39 | 0.96 | 1.26 | 0.69 | 1.12 | 0.72 | 0.92 | 1.00 | 0.85 |
| 4.55 | 0.85 | 1.27 | 1.00 | 1.34 | 0.74 | 0.94 | 0.70 | 0.97 | 0.83 | 1.09 |
| 4.65 | 0.90 | 1.15 | 1.04 | 1.45 | 0.77 | 1.01 | 0.65 | 1.01 | 0.85 | 0.95 |
| 4.75 | 0.99 | 1.04 | 1.07 | 1.40 | 0.83 | 0.94 | 0.68 | 1.20 | 0.74 | 0.76 |
| 4.85 | 1.04 | 0.95 | 1.13 | 1.33 | 0.94 | 0.87 | 0.66 | 1.01 | 0.91 | 0.59 |
| 4.95 | 1.14 | 0.85 | 1.09 | 1.31 | 0.97 | 0.81 | 0.67 | 0.82 | 0.84 | 0.68 |
| 5.05 | 1.18 | 0.80 | 1.14 | 1.19 | 1.01 | 0.84 | 0.80 | 1.06 | 0.86 | 0.66 |
| 5.15 | 1.21 | 0.77 | 1.18 | 1.16 | 1.08 | 0.82 | 0.83 | 0.80 | 0.87 | 0.58 |
| 5.25 | 1.24 | 0.73 | 1.16 | 1.02 | 1.14 | 0.78 | 0.91 | 0.77 | 0.75 | 0.54 |
| 5.35 | 1.25 | 0.75 | 1.12 | 0.97 | 1.17 | 0.82 | 0.95 | 0.84 | 0.92 | 0.55 |
| 5.45 | 1.23 | 0.77 | 1.09 | 0.89 | 1.16 | 0.83 | 1.04 | 0.77 | 0.87 | 0.58 |
| 5.55 | 1.19 | 0.79 | 1.04 | 0.87 | 1.22 | 0.87 | 0.99 | 0.88 | 0.72 | 0.78 |
| 5.65 | 1.16 | 0.83 | 1.03 | 0.81 | 1.20 | 0.93 | 1.09 | 0.77 | 0.87 | 0.79 |
| 5.75 | 1.10 | 0.86 | 0.98 | 0.80 | 1.17 | 0.94 | 1.10 | 0.83 | 0.83 | 0.82 |
| 5.85 | 1.04 | 0.92 | 0.97 | 0.82 | 1.17 | 0.98 | 1.23 | 0.87 | 1.01 | 0.67 |
| 5.95 | 0.99 | 0.94 | 0.93 | 0.79 | 1.09 | 1.02 | 1.20 | 0.89 | 1.07 | 0.93 |

At 3280 K:

| r (Å) | O–O | O–Al | O–K | O–Gd | Al–Al | Al–K | Al–Gd | K–K | K–Gd | Gd–Gd |
| --- | --- | --- | --- | --- | --- | --- | --- | --- | --- | --- |
| 1.45 | 0 | 0.09 | 0 | 0 | 0 | 0 | 0 | 0 | 0 | 0 |
| 1.55 | 0 | 1.24 | 0 | 0 | 0 | 0 | 0 | 0 | 0 | 0 |
| 1.65 | 0 | 4.53 | 0 | 0 | 0 | 0 | 0 | 0 | 0 | 0 |
| 1.75 | 0 | 6.29 | 0 | 0.01 | 0 | 0 | 0 | 0 | 0 | 0 |
| 1.85 | 0 | 5.00 | 0 | 0.21 | 0 | 0 | 0 | 0 | 0 | 0 |
| 1.95 | 0 | 3.14 | 0.03 | 0.83 | 0 | 0 | 0 | 0 | 0 | 0 |
| 2.05 | 0.02 | 1.75 | 0.06 | 1.80 | 0 | 0 | 0 | 0 | 0 | 0 |
| 2.15 | 0.09 | 1.00 | 0.23 | 2.78 | 0.01 | 0 | 0 | 0 | 0 | 0 |
| 2.25 | 0.25 | 0.58 | 0.39 | 2.95 | 0.06 | 0 | 0 | 0 | 0 | 0 |
| 2.35 | 0.61 | 0.41 | 0.75 | 2.78 | 0.16 | 0 | 0 | 0 | 0 | 0 |
| 2.45 | 1.03 | 0.31 | 1.02 | 2.30 | 0.38 | 0.03 | 0.01 | 0.13 | 0 | 0 |
| 2.55 | 1.51 | 0.29 | 1.27 | 1.71 | 0.73 | 0.05 | 0.03 | 0.17 | 0.03 | 0 |
| 2.65 | 1.85 | 0.27 | 1.26 | 1.39 | 1.14 | 0.11 | 0.12 | 0.37 | 0 | 0 |
| 2.75 | 2.09 | 0.29 | 1.32 | 1.14 | 1.48 | 0.21 | 0.29 | 0.78 | 0.02 | 0 |
| 2.85 | 2.16 | 0.30 | 1.20 | 0.81 | 1.75 | 0.41 | 0.56 | 0.55 | 0.02 | 0 |
| 2.95 | 2.08 | 0.36 | 1.26 | 0.76 | 1.96 | 0.64 | 1.05 | 0.69 | 0.15 | 0.17 |
| 3.05 | 1.92 | 0.44 | 1.14 | 0.68 | 2.12 | 0.75 | 1.46 | 0.75 | 0.22 | 0 |
| 3.15 | 1.65 | 0.53 | 1.05 | 0.58 | 2.16 | 1.02 | 1.71 | 0.97 | 0.34 | 0.30 |
| 3.25 | 1.40 | 0.63 | 0.98 | 0.57 | 2.05 | 1.31 | 2.03 | 0.98 | 0.48 | 0.53 |
| 3.35 | 1.14 | 0.73 | 0.97 | 0.60 | 1.81 | 1.45 | 2.02 | 1.22 | 0.69 | 1.12 |
| 3.45 | 0.98 | 0.81 | 0.97 | 0.61 | 1.54 | 1.57 | 2.14 | 1.34 | 0.86 | 1.27 |
| 3.55 | 0.83 | 0.91 | 0.92 | 0.64 | 1.17 | 1.51 | 2.11 | 1.79 | 0.69 | 1.64 |
| 3.65 | 0.73 | 1.01 | 0.85 | 0.66 | 0.90 | 1.53 | 1.89 | 0.97 | 0.82 | 1.50 |
| 3.75 | 0.68 | 1.11 | 0.88 | 0.75 | 0.76 | 1.53 | 1.90 | 1.37 | 1.12 | 1.85 |
| 3.85 | 0.65 | 1.21 | 0.84 | 0.84 | 0.68 | 1.55 | 1.71 | 1.45 | 1.16 | 2.17 |
| 3.95 | 0.64 | 1.30 | 0.87 | 0.91 | 0.58 | 1.44 | 1.35 | 1.16 | 1.24 | 1.24 |
| 4.05 | 0.65 | 1.36 | 0.86 | 0.92 | 0.58 | 1.44 | 1.14 | 1.02 | 1.24 | 1.24 |
| 4.15 | 0.66 | 1.40 | 0.87 | 1.02 | 0.60 | 1.28 | 0.97 | 1.25 | 1.30 | 1.61 |
| 4.25 | 0.69 | 1.45 | 0.91 | 1.07 | 0.61 | 1.19 | 0.90 | 1.39 | 1.21 | 1.25 |
| 4.35 | 0.74 | 1.40 | 0.91 | 1.21 | 0.65 | 1.12 | 0.78 | 0.90 | 1.09 | 1.43 |
| 4.45 | 0.79 | 1.34 | 0.95 | 1.28 | 0.69 | 1.03 | 0.71 | 0.99 | 1.13 | 0.95 |
| 4.55 | 0.84 | 1.24 | 1.01 | 1.28 | 0.75 | 1.00 | 0.74 | 1.42 | 1.00 | 1.07 |
| 4.65 | 0.92 | 1.17 | 1.07 | 1.35 | 0.83 | 0.93 | 0.68 | 1.27 | 0.92 | 0.67 |
| 4.75 | 0.99 | 1.05 | 1.09 | 1.38 | 0.84 | 0.94 | 0.67 | 1.02 | 0.97 | 0.69 |
| 4.85 | 1.04 | 0.97 | 1.14 | 1.33 | 0.90 | 0.93 | 0.71 | 0.91 | 0.86 | 0.80 |
| 4.95 | 1.11 | 0.88 | 1.14 | 1.22 | 0.96 | 0.87 | 0.73 | 0.89 | 0.78 | 0.88 |
| 5.05 | 1.17 | 0.82 | 1.15 | 1.22 | 1.02 | 0.80 | 0.74 | 1.07 | 0.97 | 0.78 |
| 5.15 | 1.19 | 0.80 | 1.15 | 1.12 | 1.09 | 0.85 | 0.78 | 0.88 | 0.81 | 0.65 |
| 5.25 | 1.21 | 0.78 | 1.11 | 1.04 | 1.11 | 0.84 | 0.81 | 0.82 | 0.96 | 0.71 |
| 5.35 | 1.23 | 0.78 | 1.11 | 0.98 | 1.15 | 0.83 | 0.95 | 0.77 | 0.76 | 0.79 |
| 5.45 | 1.21 | 0.79 | 1.05 | 0.94 | 1.20 | 0.85 | 0.94 | 0.77 | 0.81 | 0.72 |
| 5.55 | 1.18 | 0.81 | 1.04 | 0.88 | 1.16 | 0.92 | 1.08 | 0.68 | 0.86 | 0.73 |
| 5.65 | 1.14 | 0.84 | 1.05 | 0.82 | 1.22 | 0.89 | 1.10 | 0.85 | 0.81 | 0.75 |
| 5.75 | 1.09 | 0.88 | 0.96 | 0.83 | 1.19 | 0.98 | 1.13 | 0.99 | 0.89 | 0.77 |
| 5.85 | 1.06 | 0.92 | 0.98 | 0.78 | 1.14 | 1.04 | 1.13 | 0.69 | 1.11 | 0.92 |
| 5.95 | 1.01 | 0.94 | 0.95 | 0.84 | 1.10 | 0.96 | 1.19 | 0.79 | 0.90 | 0.85 |

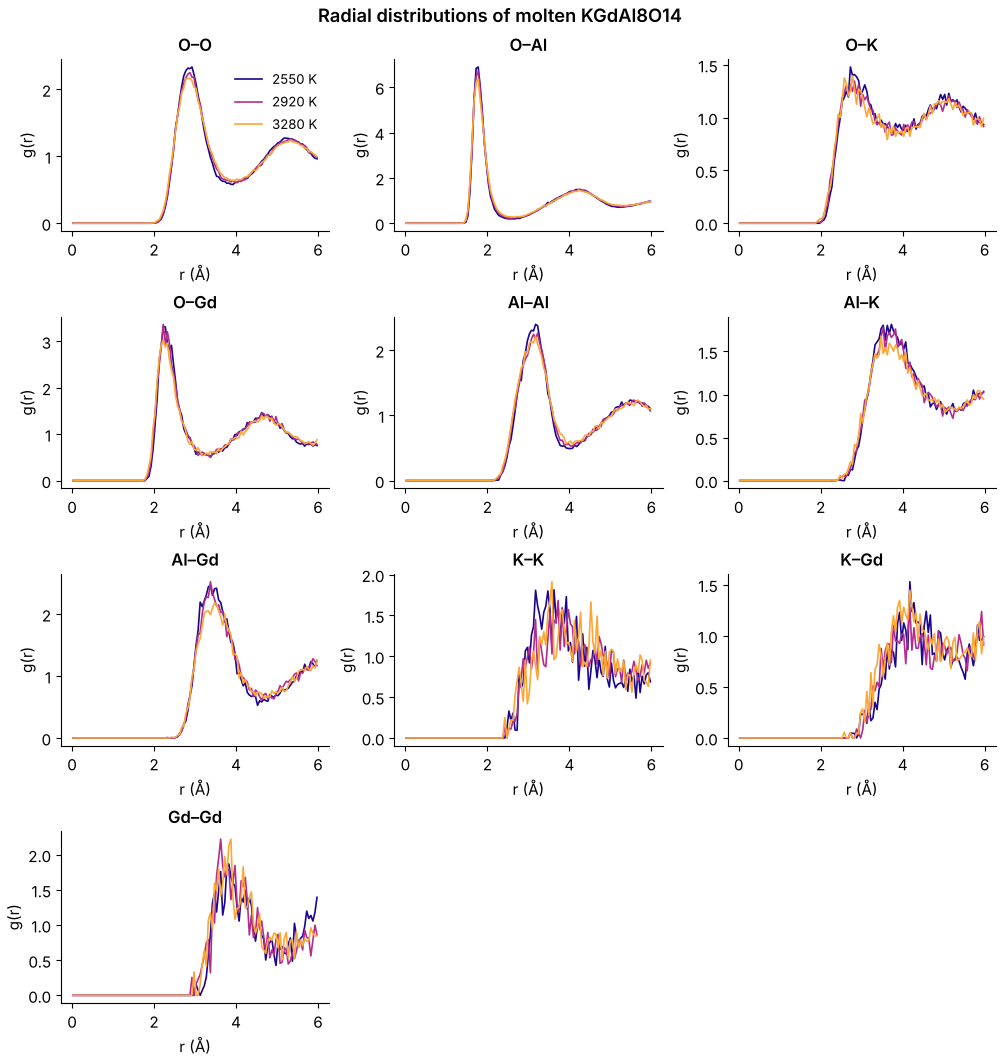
The radial distribution of each pair of elements in molten KGdAl8O14, at 2550, 2920 and 3280 K.

The number of neighbours is the integral of 4πr²ρ g(r) out to the minimum after the first peak, on the finer steps. A peak under 0.8 doesn't count, and a pair is left out unless g(r), smoothed, then falls to under 1 and under 0.6 of the peak within the range gathered.

| T (K) | Pair | Peak (Å) | Height | Minimum (Å) | Of the second round the first | Of the first round the second |
| --- | --- | --- | --- | --- | --- | --- |
| 2550 | O–O | 2.93 | 2.3 | 3.90 | 10.33 | 10.33 |
| 2920 | O–O | 2.88 | 2.2 | 4.05 | 10.82 | 10.82 |
| 3280 | O–O | 2.83 | 2.2 | 3.95 | 10.24 | 10.24 |
| 2550 | O–Al | 1.78 | 6.9 | 2.60 | 2.47 | 4.33 |
| 2920 | O–Al | 1.78 | 6.7 | 2.60 | 2.44 | 4.27 |
| 3280 | O–Al | 1.78 | 6.4 | 2.65 | 2.47 | 4.32 |
| 2550 | O–Gd | 2.23 | 3.3 | 3.40 | 0.52 | 7.35 |
| 2920 | O–Gd | 2.23 | 3.4 | 3.35 | 0.50 | 6.95 |
| 3280 | O–Gd | 2.23 | 3.0 | 3.25 | 0.45 | 6.35 |
| 2550 | Al–Al | 3.18 | 2.4 | 4.00 | 6.41 | 6.41 |
| 2920 | Al–Al | 3.23 | 2.3 | 4.05 | 6.36 | 6.36 |
| 3280 | Al–Al | 3.18 | 2.2 | 4.05 | 6.38 | 6.38 |
| 2550 | Al–K | 3.73 | 1.8 | 5.10 | 1.66 | 13.30 |
| 2920 | Al–K | 3.83 | 1.8 | 5.25 | 1.68 | 13.47 |
| 3280 | Al–K | 3.68 | 1.6 | 5.10 | 1.51 | 12.05 |
| 2550 | Al–Gd | 3.38 | 2.5 | 4.60 | 1.32 | 10.59 |
| 2920 | Al–Gd | 3.38 | 2.5 | 4.90 | 1.45 | 11.58 |
| 3280 | Al–Gd | 3.48 | 2.2 | 4.75 | 1.30 | 10.37 |
| 2550 | K–K | 3.48 | 1.8 | 5.25 | 1.67 | 1.67 |
| 3280 | K–K | 3.58 | 1.9 | 5.50 | 1.85 | 1.85 |
| 2550 | K–Gd | 4.17 | 1.5 | 5.50 | 1.50 | 1.50 |
| 2550 | Gd–Gd | 3.83 | 1.9 | 5.00 | 1.25 | 1.25 |
| 2920 | Gd–Gd | 3.62 | 2.2 | 5.35 | 1.51 | 1.51 |
| 3280 | Gd–Gd | 3.88 | 2.2 | 4.75 | 1.14 | 1.14 |

## Diffusion

The mean squared displacement of O, in Å²:

| Time (ps) | 2550 K | 2920 K | 3280 K |
| --- | --- | --- | --- |
| 0.1 | 0.51 | 0.64 | 0.77 |
| 0.2 | 0.68 | 0.92 | 1.19 |
| 0.3 | 0.78 | 1.13 | 1.53 |
| 0.4 | 0.87 | 1.32 | 1.84 |
| 0.7 | 1.11 | 1.84 | 2.74 |
| 1.2 | 1.49 | 2.70 | 4.17 |
| 1.9 | 1.97 | 3.87 | 6.12 |
| 3.1 | 2.79 | 5.90 | 9.42 |
| 5.0 | 4.10 | 8.99 | 14.58 |
| 7.5 | 5.81 | 12.69 | 21.18 |
| 10.0 | 7.45 | 16.26 | 27.84 |
| 12.5 | 9.18 | 19.68 | 34.61 |
| 15.0 | 10.66 | 23.04 | 41.41 |
| 17.5 | 12.26 | 26.58 | 47.70 |
| 20.0 | 13.67 | 29.82 | 54.03 |

The mean squared displacement of Al, in Å²:

| Time (ps) | 2550 K | 2920 K | 3280 K |
| --- | --- | --- | --- |
| 0.1 | 0.35 | 0.44 | 0.54 |
| 0.2 | 0.49 | 0.68 | 0.90 |
| 0.3 | 0.57 | 0.85 | 1.18 |
| 0.4 | 0.64 | 1.00 | 1.43 |
| 0.7 | 0.83 | 1.42 | 2.14 |
| 1.2 | 1.12 | 2.11 | 3.31 |
| 1.9 | 1.48 | 3.08 | 4.90 |
| 3.1 | 2.08 | 4.78 | 7.55 |
| 5.0 | 3.00 | 7.41 | 11.81 |
| 7.5 | 4.14 | 10.66 | 17.39 |
| 10.0 | 5.16 | 13.81 | 23.16 |
| 12.5 | 6.32 | 17.04 | 28.93 |
| 15.0 | 7.27 | 20.15 | 34.63 |
| 17.5 | 8.42 | 23.72 | 40.33 |
| 20.0 | 9.37 | 27.45 | 45.95 |

The mean squared displacement of K, in Å²:

| Time (ps) | 2550 K | 2920 K | 3280 K |
| --- | --- | --- | --- |
| 0.1 | 1.05 | 1.22 | 1.34 |
| 0.2 | 2.04 | 2.51 | 2.83 |
| 0.3 | 2.45 | 3.14 | 3.74 |
| 0.4 | 2.73 | 3.55 | 4.44 |
| 0.7 | 3.22 | 4.62 | 6.33 |
| 1.2 | 3.98 | 6.19 | 9.08 |
| 1.9 | 5.01 | 8.10 | 13.01 |
| 3.1 | 6.70 | 11.72 | 20.35 |
| 5.0 | 9.29 | 17.76 | 32.03 |
| 7.5 | 11.80 | 24.18 | 45.75 |
| 10.0 | 15.30 | 30.74 | 60.44 |
| 12.5 | 17.10 | 38.86 | 75.72 |
| 15.0 | 18.56 | 46.25 | 88.15 |
| 17.5 | 20.74 | 54.03 | 102.32 |
| 20.0 | 22.57 | 64.76 | 116.12 |

The mean squared displacement of Gd, in Å²:

| Time (ps) | 2550 K | 2920 K | 3280 K |
| --- | --- | --- | --- |
| 0.1 | 0.27 | 0.32 | 0.37 |
| 0.2 | 0.59 | 0.73 | 0.89 |
| 0.3 | 0.73 | 0.98 | 1.26 |
| 0.4 | 0.79 | 1.14 | 1.55 |
| 0.7 | 1.01 | 1.54 | 2.30 |
| 1.2 | 1.37 | 2.28 | 3.62 |
| 1.9 | 1.80 | 3.20 | 5.47 |
| 3.1 | 2.53 | 4.63 | 8.48 |
| 5.0 | 3.57 | 6.92 | 13.22 |
| 7.5 | 5.09 | 9.56 | 18.98 |
| 10.0 | 6.15 | 11.86 | 23.36 |
| 12.5 | 7.35 | 14.01 | 28.79 |
| 15.0 | 8.35 | 16.27 | 33.21 |
| 17.5 | 9.57 | 19.18 | 37.30 |
| 20.0 | 10.85 | 22.73 | 42.11 |

D is a sixth of the slope between a tenth and four tenths of the run, with an error from resampling the atoms. The table has it in 10⁻⁵ cm²/s, which is a tenth of an Å²/ps.

| Element | 2550 K | 2920 K | 3280 K |
| --- | --- | --- | --- |
| O | 1.07 ± 0.06 | 2.31 ± 0.14 | 4.40 ± 0.19 |
| Al | 0.71 ± 0.05 | 2.20 ± 0.14 | 3.80 ± 0.21 |
| K | 1.45 ± 0.31 | 5.15 ± 0.77 | 9.36 ± 2.18 |
| Gd | 0.79 ± 0.19 | 1.69 ± 0.22 | 3.17 ± 0.53 |

## Ionic conductivity

If the ions moved independently with their nominal charges, σ would be Σ N q² D / (V kT), which is 16.02 S/cm when q is in e, D in Å²/ps, V in Å³ and kT in eV. At 2550 K that is 16.02 × (168 × 2² × 0.1067 + 96 × 3² × 0.0709 + 12 × 1² × 0.1452 + 12 × 3² × 0.0786)/(3964 × 0.2197) = 2.63 S/cm. Ions that are bound in a complex move together and carry less. So the second value uses the growth of the squared total dipole, Σ q r, between 1 and 3 ps, in the place of 6 t Σ N q² D. Its error is from five blocks.

| T (K) | Independent (S/cm) | Dipole's growth over 6 t V (e²/Å ps) | Together (S/cm) |
| --- | --- | --- | --- |
| 2550 | 2.63 ± 0.12 | 2.65e-2 ± 5.29e-3 | 1.93 ± 0.39 |
| 2920 | 5.71 ± 0.24 | 5.12e-2 ± 8.62e-3 | 3.26 ± 0.55 |
| 3280 | 9.07 ± 0.31 | 7.99e-2 ± 1.55e-2 | 4.53 ± 0.88 |

## Viscosity

The viscosity is V/kT times the integral of a shear stress's correlation with itself. Five independent shear stresses were followed, each in two halves of the run, and the error is the standard error of those ten. The table has the integral in mPa s against its upper limit.

| Limit (ps) | 2550 K | 2920 K | 3280 K |
| --- | --- | --- | --- |
| 0.2 | 5.51 ± 0.53 | 4.55 ± 0.32 | 3.57 ± 0.24 |
| 0.4 | 8.78 ± 0.96 | 6.29 ± 0.51 | 4.62 ± 0.38 |
| 0.6 | 11.49 ± 1.39 | 7.65 ± 0.76 | 4.93 ± 0.46 |
| 0.8 | 13.74 ± 1.77 | 8.47 ± 0.92 | 5.19 ± 0.59 |
| 1.0 | 16.00 ± 2.16 | 8.87 ± 1.11 | 5.41 ± 0.77 |
| 1.2 | 18.17 ± 2.48 | 9.13 ± 1.28 | 5.35 ± 0.87 |
| 1.4 | 20.24 ± 2.74 | 9.23 ± 1.48 | 5.33 ± 0.89 |
| 1.6 | 22.12 ± 3.02 | 9.35 ± 1.57 | 5.47 ± 0.90 |
| 1.8 | 23.77 ± 3.29 | 9.44 ± 1.71 | 5.76 ± 0.91 |
| 2.0 | 25.11 ± 3.51 | 9.14 ± 1.77 | 5.97 ± 0.93 |
| 2.2 | 26.30 ± 3.72 | 8.99 ± 1.86 | 6.14 ± 0.94 |
| 2.4 | 27.31 ± 3.96 | 8.76 ± 1.89 | 6.05 ± 0.97 |
| 2.6 | 28.24 ± 4.16 | 8.63 ± 1.92 | 5.97 ± 1.03 |
| 2.8 | 29.18 ± 4.41 | 8.68 ± 1.94 | 5.98 ± 1.01 |
| 3.0 | 30.13 ± 4.72 | 8.81 ± 2.02 | 5.99 ± 1.00 |
| 3.2 | 30.96 ± 4.96 | 8.90 ± 2.11 | 6.18 ± 0.94 |
| 3.4 | 31.80 ± 5.26 | 9.09 ± 2.20 | 6.34 ± 0.87 |
| 3.6 | 32.49 ± 5.53 | 9.31 ± 2.28 | 6.56 ± 0.87 |
| 3.8 | 33.14 ± 5.89 | 9.75 ± 2.43 | 6.63 ± 0.89 |
| 4.0 | 33.92 ± 6.28 | 9.87 ± 2.51 | 6.49 ± 0.98 |

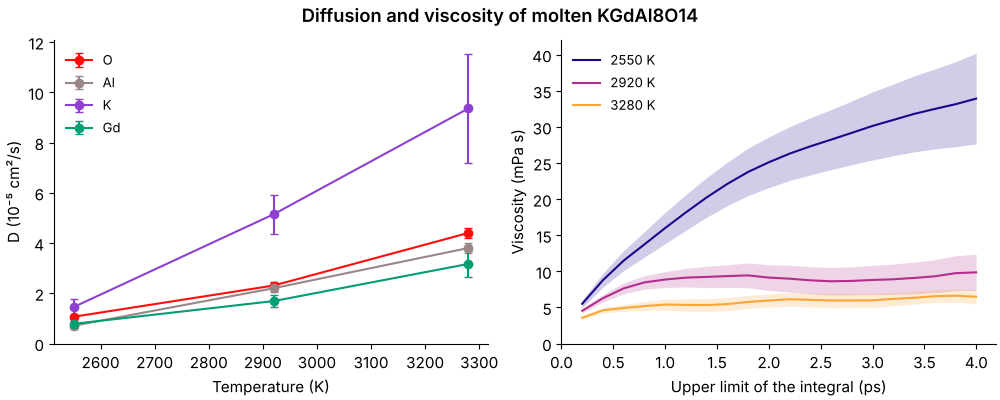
Each element's diffusion coefficient in molten KGdAl8O14 against temperature (left), and the Green–Kubo integral of its shear stress with its standard error (right). Its noise grows with the limit, so a viscosity is read from the first stretch that rises by under 15%, if there is one, and leaves out any later drift.

Noise grows with the limit, so the value taken is the mean over the first stretch, from 0.6, 1, 1.4 or 2 ps to twice that, in which the integral rises by under 15%. Half that stretch's change is added to its error in quadrature. Failing such a stretch the last is used, and gives only a lower limit if the rise is larger than the error. At 2550 K it is over 29.87 ± 6.49 mPa s, from 2 to 4 ps. At 2920 K it is 9.19 ± 1.49 mPa s, from 1 to 2 ps. At 3280 K it is 5.22 ± 0.71 mPa s, from 0.6 to 1.2 ps.
